# The orderings of FeCuNiO3 on framework F2

The nominal charges in FeCuNiO3 are Fe +2, Cu +2, Ni +2 and O -2. This lists ways in which its elements can be arranged on one framework, each relaxed, atoms and cell together. These energies come from a learned interatomic potential, not from DFT, and are for static structures at zero pressure.

Framework F2 was taken from state S3. In its cell of 48 atoms, Fe and Ni share sites, which gives 12870 arrangements. With the shared sites taken as alike it has space group R-3m, and 32 symmetry operations map the cell on itself. Symmetry leaves 447 distinct ones, and all were relaxed.

The mean cell, in Å and degrees: a 7.939, b 7.938, c 8.807, α 104.9, β 75.1, γ 81.8
Its other atoms, in fractional coordinates:
Cu 0.063 0.812 0.000
Cu 0.687 0.938 0.000
Cu 0.813 0.562 0.000
Cu 0.437 0.688 0.000
Cu 0.563 0.312 0.000
Cu 0.187 0.438 0.000
Cu 0.313 0.062 0.000
Cu 0.937 0.188 0.000
O 0.638 0.237 0.773
O 0.112 0.513 0.227
O 0.062 0.812 0.500
O 0.688 0.937 0.500
O 0.987 0.888 0.227
O 0.763 0.863 0.773
O 0.389 0.987 0.773
O 0.862 0.263 0.227
O 0.812 0.562 0.500
O 0.437 0.688 0.499
O 0.737 0.638 0.227
O 0.513 0.612 0.773
O 0.138 0.737 0.773
O 0.612 0.013 0.227
O 0.564 0.312 0.500
O 0.188 0.439 0.499
O 0.487 0.388 0.227
O 0.263 0.362 0.773
O 0.887 0.487 0.773
O 0.362 0.763 0.227
O 0.314 0.062 0.500
O 0.936 0.187 0.500
O 0.237 0.138 0.227
O 0.013 0.112 0.773
The shared sites:
1 0.843 0.033 0.659
2 0.907 0.718 0.342
3 0.782 0.093 0.341
4 0.968 0.657 0.659
5 0.593 0.782 0.658
6 0.657 0.468 0.342
7 0.532 0.843 0.342
8 0.717 0.408 0.659
9 0.342 0.532 0.658
10 0.407 0.218 0.343
11 0.282 0.593 0.341
12 0.467 0.157 0.659
13 0.094 0.282 0.657
14 0.157 0.969 0.343
15 0.032 0.342 0.342
16 0.218 0.907 0.659

Each line gives the elements on the shared sites in that order, the space group before relaxing if it isn't P1, the number of arrangements that symmetry makes the same as this one, the relaxed volume in Å³/atom, and the energy in meV per atom above the lowest state of FeCuNiO3 that the search found. These are the 100 lowest of the 447, in no order.

Ni Fe Fe Fe Fe Ni Ni Fe Ni Ni Fe Ni Fe Ni Fe Ni, ×32, 10.51, +4.7
Fe Fe Ni Fe Fe Ni Ni Ni Ni Fe Fe Fe Ni Ni Fe Ni, C2/m, ×8, 10.51, +4.3
Ni Ni Fe Fe Fe Ni Fe Ni Ni Fe Ni Fe Fe Fe Ni Ni, ×32, 10.51, +5.9
Ni Ni Fe Fe Fe Ni Fe Ni Fe Ni Fe Fe Ni Ni Fe Ni, Cm, ×16, 10.51, +6.5
Fe Fe Fe Ni Ni Ni Ni Ni Fe Ni Fe Fe Fe Ni Fe Ni, C2, ×16, 10.51, +6.2
Fe Ni Ni Ni Ni Fe Fe Fe Ni Ni Ni Fe Fe Fe Fe Ni, ×32, 10.52, +5.9
Fe Fe Ni Ni Fe Fe Ni Ni Fe Ni Ni Fe Fe Fe Ni Ni, Cm, ×16, 10.51, +5.9
Fe Fe Ni Fe Fe Ni Ni Ni Fe Fe Ni Fe Ni Fe Ni Ni, ×32, 10.51, +6.0
Ni Fe Ni Fe Fe Ni Ni Fe Ni Fe Fe Fe Fe Ni Ni Ni, ×32, 10.51, +6.6
Fe Fe Fe Fe Fe Ni Fe Ni Ni Fe Ni Ni Fe Ni Ni Ni, ×32, 10.51, +4.6
Fe Fe Ni Ni Fe Fe Fe Ni Ni Ni Ni Fe Fe Ni Fe Ni, ×32, 10.51, +5.7
Ni Ni Ni Ni Fe Fe Fe Fe Ni Ni Ni Fe Fe Fe Fe Ni, ×32, 10.51, +5.0
Ni Ni Ni Fe Fe Fe Fe Ni Ni Ni Fe Fe Fe Ni Fe Ni, ×32, 10.51, +4.4
Ni Ni Fe Fe Ni Ni Fe Ni Fe Ni Fe Fe Fe Ni Fe Ni, Cm, ×16, 10.51, +4.2
Fe Fe Ni Fe Ni Ni Fe Fe Ni Fe Ni Ni Fe Ni Fe Ni, ×32, 10.51, +6.2
Fe Ni Ni Fe Fe Fe Fe Ni Fe Ni Ni Fe Ni Fe Ni Ni, ×32, 10.52, +6.2
Ni Ni Ni Fe Ni Fe Ni Fe Ni Fe Ni Fe Fe Fe Fe Ni, P-1, ×16, 10.51, +6.5
Fe Ni Fe Ni Fe Fe Fe Fe Ni Ni Ni Ni Fe Ni Fe Ni, ×32, 10.52, +6.7
Fe Ni Ni Fe Ni Fe Fe Ni Fe Ni Ni Ni Fe Fe Fe Ni, ×32, 10.51, +4.6
Fe Fe Fe Ni Fe Ni Ni Ni Ni Fe Ni Fe Fe Fe Ni Ni, ×32, 10.52, +5.6
Fe Ni Ni Fe Fe Fe Ni Ni Ni Fe Ni Ni Fe Fe Fe Ni, ×32, 10.51, +5.0
Fe Ni Ni Fe Fe Fe Fe Ni Ni Ni Fe Fe Ni Ni Fe Ni, ×32, 10.51, +6.2
Fe Ni Ni Ni Fe Fe Fe Fe Ni Ni Ni Fe Ni Fe Fe Ni, ×32, 10.52, +6.2
Ni Ni Fe Fe Fe Ni Ni Ni Ni Fe Fe Fe Fe Ni Fe Ni, ×32, 10.51, +4.4
Ni Ni Fe Fe Fe Ni Fe Fe Ni Fe Ni Ni Fe Ni Fe Ni, ×32, 10.51, +5.1
Fe Fe Ni Fe Fe Ni Fe Ni Ni Fe Ni Fe Ni Fe Ni Ni, ×32, 10.51, +5.3
Ni Fe Ni Fe Fe Ni Fe Fe Ni Fe Ni Fe Fe Ni Ni Ni, ×32, 10.51, +6.4
Fe Fe Ni Fe Ni Ni Ni Ni Fe Fe Ni Fe Fe Fe Ni Ni, ×32, 10.52, +6.2
Ni Ni Fe Fe Ni Ni Fe Fe Ni Ni Fe Fe Ni Ni Fe Fe, P21/m, ×2, 10.50, +0.5
Fe Fe Ni Ni Fe Fe Ni Ni Fe Ni Ni Ni Fe Fe Fe Ni, ×32, 10.51, +4.1
Fe Ni Fe Fe Ni Ni Fe Ni Fe Ni Fe Fe Ni Ni Fe Ni, ×16, 10.50, +2.8
Fe Fe Fe Ni Fe Ni Ni Ni Ni Ni Fe Fe Fe Fe Ni Ni, ×32, 10.51, +6.0
Ni Ni Ni Ni Fe Ni Fe Fe Ni Fe Ni Fe Fe Fe Fe Ni, ×32, 10.52, +6.2
Fe Fe Ni Ni Fe Ni Fe Ni Ni Fe Ni Fe Fe Ni Fe Ni, ×32, 10.51, +4.2
Fe Ni Fe Fe Fe Fe Ni Ni Ni Ni Fe Fe Ni Ni Fe Ni, ×32, 10.51, +5.6
Fe Fe Fe Ni Fe Fe Ni Ni Ni Ni Ni Fe Fe Fe Ni Ni, ×32, 10.52, +5.9
Fe Fe Fe Fe Fe Ni Ni Ni Ni Fe Ni Fe Ni Fe Ni Ni, ×32, 10.51, +4.5
Ni Ni Fe Ni Fe Fe Ni Fe Ni Ni Ni Fe Fe Fe Fe Ni, ×32, 10.52, +6.4
Fe Ni Ni Fe Fe Ni Fe Ni Ni Fe Fe Fe Ni Ni Fe Ni, ×32, 10.50, +6.1
Ni Ni Fe Fe Fe Ni Fe Fe Ni Ni Fe Ni Fe Ni Fe Ni, Cm, ×16, 10.51, +4.0
Fe Ni Fe Fe Fe Fe Ni Ni Fe Ni Ni Fe Ni Fe Ni Ni, ×32, 10.52, +6.5
Fe Fe Ni Ni Fe Ni Ni Ni Fe Fe Ni Ni Fe Fe Fe Ni, ×32, 10.51, +3.1
Ni Fe Fe Fe Fe Ni Ni Ni Ni Fe Ni Fe Fe Fe Ni Ni, ×32, 10.51, +3.7
Fe Fe Ni Fe Ni Fe Ni Ni Fe Ni Ni Fe Fe Fe Ni Ni, ×32, 10.52, +6.2
Ni Ni Ni Fe Fe Ni Fe Ni Ni Ni Ni Fe Fe Fe Fe Fe, ×32, 10.52, +5.9
Fe Ni Fe Fe Ni Fe Ni Ni Ni Ni Fe Fe Fe Ni Fe Ni, ×32, 10.51, +6.7
Ni Ni Ni Fe Ni Fe Fe Fe Ni Ni Ni Fe Fe Fe Fe Ni, ×32, 10.51, +3.6
Fe Fe Ni Ni Fe Ni Ni Ni Fe Fe Ni Fe Fe Ni Fe Ni, ×32, 10.51, +6.5
Ni Fe Fe Fe Ni Ni Ni Ni Fe Ni Fe Fe Fe Fe Ni Ni, P-1, ×16, 10.51, +4.2
Fe Ni Ni Fe Fe Ni Fe Ni Fe Fe Ni Ni Ni Fe Fe Ni, ×32, 10.51, +5.2
Ni Ni Ni Ni Fe Fe Ni Fe Ni Fe Ni Fe Fe Fe Fe Ni, ×32, 10.52, +6.8
Ni Ni Fe Fe Fe Fe Fe Ni Ni Ni Ni Fe Fe Fe Ni Ni, ×32, 10.51, +5.2
Fe Fe Ni Fe Fe Fe Fe Fe Ni Ni Ni Ni Ni Ni Fe Ni, ×32, 10.52, +6.6
Fe Fe Ni Fe Ni Ni Fe Ni Fe Fe Ni Fe Ni Ni Fe Ni, P-1, ×8, 10.51, +1.5
Fe Fe Ni Fe Ni Fe Ni Ni Fe Ni Ni Ni Fe Fe Fe Ni, P-1, ×16, 10.52, +6.1
Fe Ni Fe Fe Fe Fe Fe Ni Ni Ni Ni Fe Ni Fe Ni Ni, Cm, ×16, 10.52, +6.1
Fe Ni Fe Fe Ni Fe Ni Ni Fe Ni Ni Fe Fe Fe Ni Ni, ×32, 10.52, +6.5
Fe Fe Ni Fe Fe Fe Ni Ni Fe Ni Ni Fe Ni Fe Ni Ni, ×32, 10.52, +6.2
Ni Fe Fe Fe Fe Ni Ni Fe Ni Ni Fe Fe Ni Ni Fe Ni, ×32, 10.51, +6.1
Fe Fe Fe Fe Fe Ni Ni Ni Fe Fe Ni Fe Ni Ni Ni Ni, ×32, 10.52, +5.9
Fe Ni Fe Fe Ni Ni Fe Fe Ni Fe Ni Fe Ni Ni Fe Ni, ×32, 10.51, +4.6
Fe Ni Ni Ni Fe Ni Fe Ni Fe Fe Ni Fe Ni Fe Fe Ni, ×32, 10.51, +5.6
Ni Ni Ni Fe Fe Fe Fe Fe Ni Ni Fe Fe Ni Ni Fe Ni, ×32, 10.52, +6.2
Fe Ni Ni Ni Fe Fe Ni Fe Fe Ni Ni Ni Fe Fe Fe Ni, ×32, 10.52, +6.3
Fe Fe Ni Fe Fe Ni Ni Ni Fe Fe Ni Ni Fe Fe Ni Ni, ×32, 10.51, +5.5
Ni Ni Fe Fe Ni Ni Fe Fe Ni Fe Ni Fe Fe Ni Fe Ni, P-1, ×16, 10.52, +5.0
Fe Ni Ni Fe Ni Ni Fe Ni Fe Ni Fe Fe Ni Fe Fe Ni, ×32, 10.51, +3.7
Fe Fe Fe Fe Ni Ni Ni Ni Fe Fe Ni Fe Fe Ni Ni Ni, ×32, 10.52, +6.1
Fe Fe Fe Fe Fe Ni Fe Ni Ni Fe Ni Fe Ni Ni Ni Ni, C2/m, ×8, 10.52, +3.1
Fe Ni Ni Fe Ni Fe Fe Ni Fe Ni Ni Fe Ni Fe Fe Ni, P21/c, ×4, 10.51, +1.8
Ni Ni Ni Fe Ni Ni Fe Ni Fe Ni Fe Fe Fe Fe Fe Ni, ×32, 10.52, +4.6
Ni Ni Fe Ni Fe Ni Fe Fe Ni Ni Fe Fe Fe Ni Fe Ni, Cm, ×16, 10.51, +6.4
Ni Fe Ni Fe Ni Ni Fe Fe Ni Fe Ni Fe Fe Ni Fe Ni, ×32, 10.51, +3.6
Ni Ni Fe Fe Fe Ni Fe Fe Ni Fe Ni Fe Ni Ni Fe Ni, ×32, 10.51, +5.9
Fe Ni Fe Fe Fe Fe Ni Ni Ni Ni Fe Ni Fe Ni Fe Ni, ×32, 10.51, +6.8
Fe Ni Fe Ni Fe Fe Ni Fe Ni Ni Ni Ni Fe Fe Fe Ni, ×32, 10.52, +5.0
Ni Ni Ni Fe Fe Fe Fe Fe Ni Ni Ni Ni Fe Fe Fe Ni, ×32, 10.51, +2.5
Ni Ni Fe Fe Fe Ni Fe Ni Ni Ni Fe Fe Ni Fe Fe Ni, ×32, 10.51, +6.5
Ni Fe Ni Fe Ni Ni Fe Ni Fe Ni Ni Fe Fe Fe Fe Ni, ×32, 10.51, +6.3
Ni Ni Fe Fe Ni Ni Ni Ni Fe Ni Fe Fe Fe Fe Fe Ni, ×32, 10.52, +5.5
Ni Ni Fe Fe Fe Ni Fe Fe Ni Ni Fe Fe Ni Fe Ni Ni, ×32, 10.51, +5.8
Ni Ni Fe Fe Ni Fe Ni Ni Fe Ni Ni Fe Fe Fe Fe Ni, P-1, ×16, 10.51, +4.4
Fe Ni Ni Fe Ni Ni Fe Ni Fe Fe Ni Fe Ni Fe Fe Ni, ×32, 10.51, +3.0
Fe Ni Ni Ni Fe Fe Ni Ni Ni Fe Ni Fe Fe Fe Fe Ni, ×32, 10.51, +5.3
Fe Ni Fe Fe Ni Fe Ni Fe Fe Ni Ni Fe Ni Fe Ni Ni, ×32, 10.52, +6.5
Ni Fe Ni Fe Ni Ni Fe Fe Ni Ni Fe Fe Fe Ni Fe Ni, P-1, ×16, 10.51, +4.7
Fe Fe Fe Fe Ni Ni Ni Ni Fe Fe Fe Fe Ni Ni Ni Ni, P2/c, ×4, 10.51, +1.1
Ni Ni Ni Fe Ni Ni Fe Ni Fe Fe Ni Fe Fe Fe Fe Ni, P-1, ×16, 10.51, +3.8
Fe Ni Ni Fe Ni Ni Fe Fe Ni Fe Fe Fe Ni Ni Fe Ni, ×32, 10.51, +6.0
Fe Ni Fe Fe Ni Ni Ni Fe Fe Ni Fe Fe Ni Fe Ni Ni, ×32, 10.51, +6.4
Ni Ni Fe Fe Ni Ni Fe Ni Ni Ni Fe Fe Fe Fe Fe Ni, ×32, 10.52, +6.6
Fe Fe Ni Ni Fe Fe Ni Fe Ni Ni Ni Ni Fe Fe Fe Ni, P-1, ×16, 10.52, +6.3
Fe Fe Fe Fe Fe Ni Ni Ni Fe Ni Fe Fe Ni Ni Ni Ni, ×32, 10.52, +6.6
Ni Ni Fe Fe Ni Ni Fe Fe Ni Ni Fe Fe Fe Fe Ni Ni, P-1, ×16, 10.51, +5.5
Ni Ni Ni Fe Fe Ni Fe Fe Ni Fe Fe Fe Ni Ni Fe Ni, P-1, ×16, 10.51, +6.5
Fe Ni Fe Fe Ni Fe Fe Fe Ni Ni Ni Fe Ni Ni Fe Ni, P-1, ×16, 10.52, +4.1
Ni Ni Ni Ni Fe Ni Fe Ni Fe Ni Fe Fe Fe Fe Fe Ni, P-1, ×16, 10.51, +6.0
Ni Fe Ni Fe Fe Ni Ni Fe Ni Fe Ni Ni Fe Fe Fe Ni, ×32, 10.51, +5.1
Ni Fe Ni Fe Fe Ni Fe Fe Ni Ni Fe Fe Ni Ni Fe Ni, ×32, 10.52, +5.4
Fe Fe Ni Fe Fe Fe Ni Ni Fe Ni Ni Ni Fe Fe Ni Ni, Cm, ×16, 10.52, +5.2

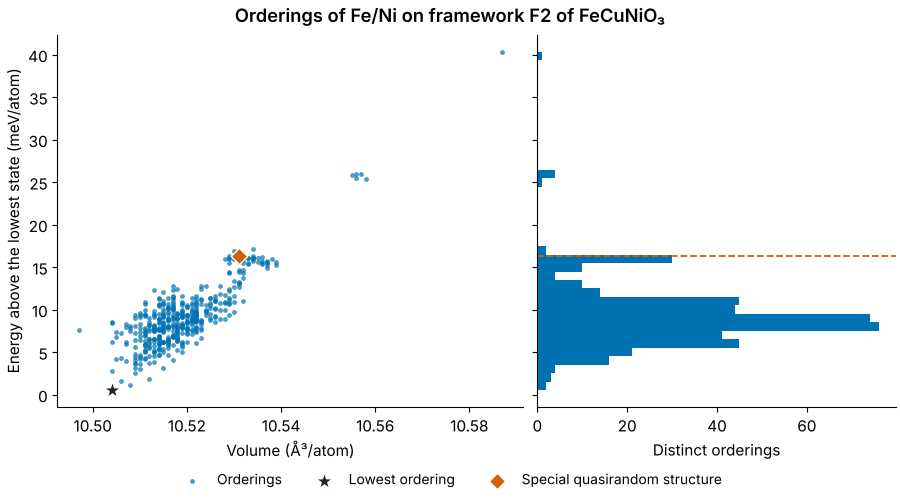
The 447 distinct orderings of Fe/Ni in the 48-atom cell of framework F2 lie from +0.5 to +40.3 meV/atom once relaxed. The special quasirandom structure lies at +16.3. The mean over all arrangements is +9.3.
